# The vibrations of CaTi2V4O15

The nominal charges in CaTi2V4O15 are Ca +2, Ti +4, V +5 and O -2. These are the harmonic vibrations of its low states, in a learned interatomic potential.

## S1, at 0.0 meV/atom

Harmonic phonons, in a supercell of 132 atoms: the mean frequency is 12.21 THz and the highest 31.03 THz.
This small supercell only interpolates most wave vectors, so imaginary modes in it are weak evidence of instability. They came out at q = (0, 0.5, 0.5), 2.11i THz (its cell is too large to follow); q = (0, 0.5, 0), 1.85i THz (its cell is too large to follow); q = (0.5, 0, 0), 1.18i THz (its cell is too large to follow); q = (0.5, 0.5, 0), 1.17i THz (its cell is too large to follow).
On the mesh, 1.1% of the modes came out below 0.3i THz. Imaginary modes count as real in what follows.
The zero-point energy is 75.9 meV/atom. The vibrational free energy is 50.0 meV/atom at 300 K and -147.7 at 900 K, with entropies of 2.21 and 5.05 k per atom.

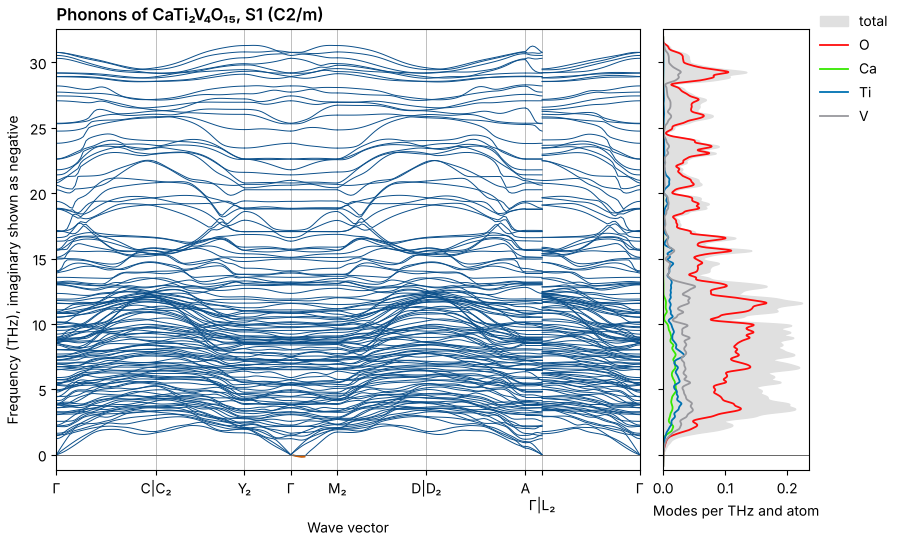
The phonon dispersion of S1, the lowest state, and its density of states by element, from finite displacements in a supercell of 1056 atoms in the learned potential, with no splitting of longitudinal and transverse optical modes at Γ. A branch dips to 0.17i THz, but only where it is interpolated: at the wave vectors that the supercell holds, none is imaginary. The search's smaller supercell had given 2.11i THz at q = (0, 0.5, 0.5), which this one doesn't bear out. The top tenth of the frequency range, which ends near 31.3 THz, is 77% O and 22% V by kinetic energy, and the lowest 15% of the modes are 54% O and 25% V.

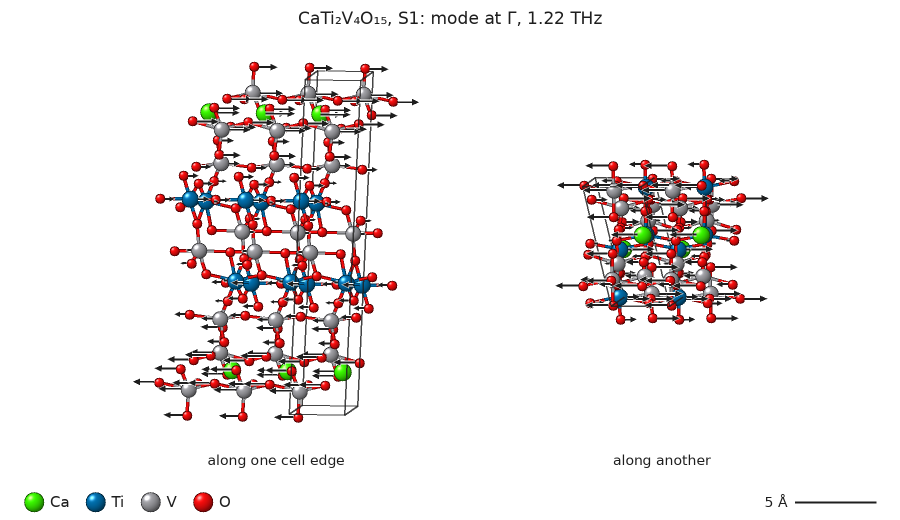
The lowest optical mode at Γ, in S1: 1.22 THz (41 cm⁻¹). By kinetic energy it is 43% V, 37% O and 14% Ca. The arrows give the atoms' displacements, much enlarged and seen along two edges of the cell. Those under 15% of the largest are left out.

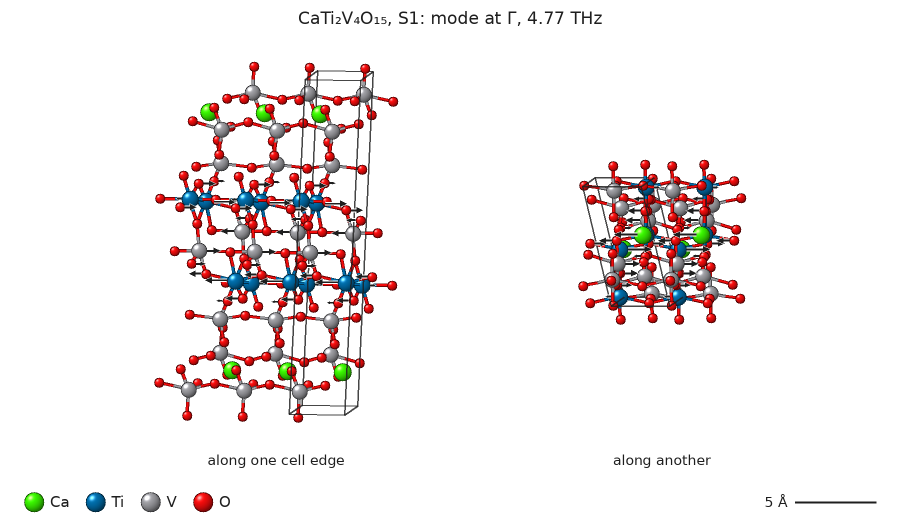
The mode at Γ in which Ti carries most of the motion, in S1: 4.77 THz (159 cm⁻¹). By kinetic energy it is 59% Ti, 23% V and 17% O. The arrows give the atoms' displacements, much enlarged and seen along two edges of the cell. Those under 15% of the largest are left out.

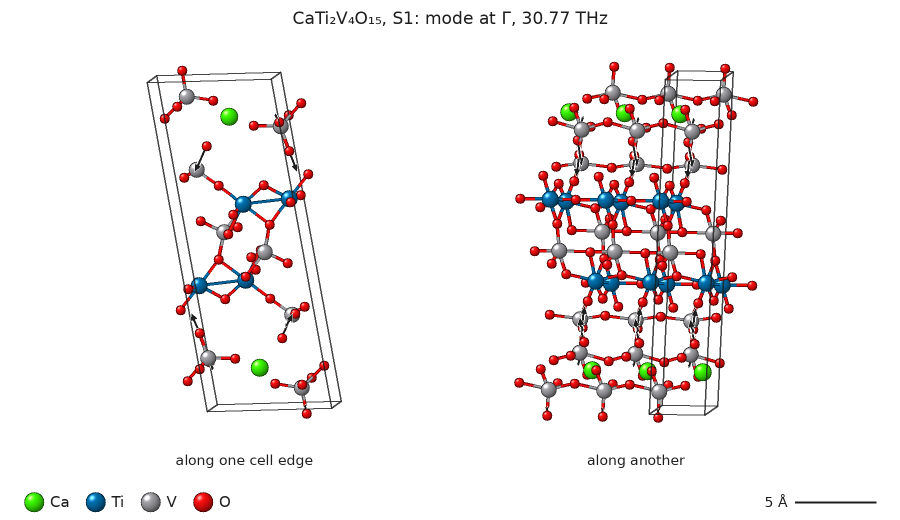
The highest mode at Γ, in S1: 30.77 THz (1026 cm⁻¹). By kinetic energy it is 76% O and 24% V. The arrows give the atoms' displacements, much enlarged and seen along two edges of the cell. Those under 15% of the largest are left out.

## S3, at +1.0 meV/atom

Harmonic phonons, in a supercell of 132 atoms: the mean frequency is 12.36 THz and the highest 30.38 THz.
This small supercell only interpolates most wave vectors, so imaginary modes in it are weak evidence of instability. They came out at q = (0, 0.5, 0.5), 2.58i THz (its cell is too large to follow); q = (0, 0.5, 0), 2.55i THz (its cell is too large to follow); q = (0.5, 0.5, 0.5), 1.64i THz (its cell is too large to follow); q = (0, 0, 0.5), 1.55i THz (its cell is too large to follow).
On the mesh, 0.9% of the modes came out below 0.3i THz. Imaginary modes count as real in what follows.
The zero-point energy is 76.8 meV/atom. The vibrational free energy is 51.6 meV/atom at 300 K and -143.6 at 900 K, with entropies of 2.16 and 5.00 k per atom.

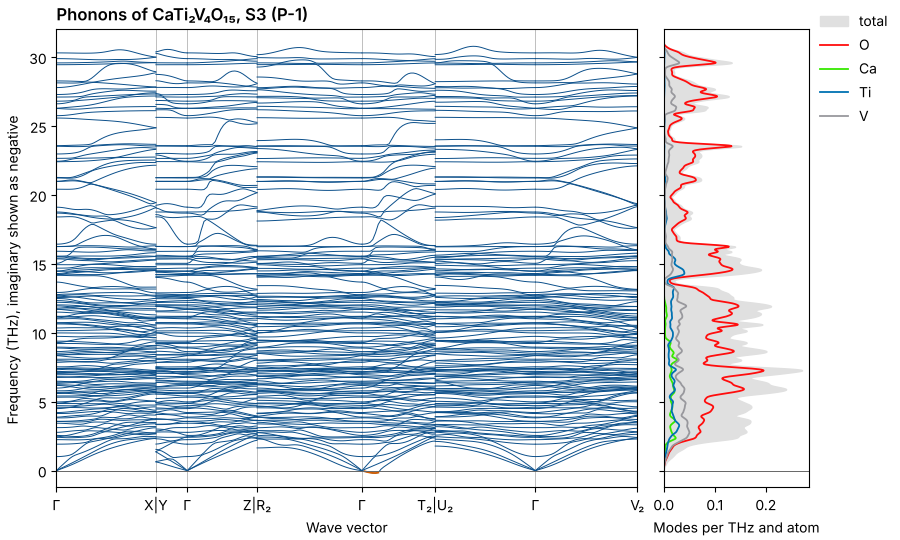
The phonon dispersion of S3, at +1.0 meV/atom, and its density of states by element, from finite displacements in a supercell of 1408 atoms in the learned potential, with no splitting of longitudinal and transverse optical modes at Γ. A branch dips to 0.18i THz, but only where it is interpolated: at the wave vectors that the supercell holds, none is imaginary. The search's smaller supercell had given 2.58i THz at q = (0, 0.5, 0.5), which this one doesn't bear out. The top tenth of the frequency range, which ends near 30.8 THz, is 78% O and 20% V by kinetic energy, and the lowest 15% of the modes are 48% O and 29% V.

## S7, at +4.7 meV/atom

Harmonic phonons, in a supercell of 132 atoms: the mean frequency is 12.21 THz and the highest 31.32 THz.
This small supercell only interpolates most wave vectors, so imaginary modes in it are weak evidence of instability. They came out at q = (0, 0.5, 0), 2.19i THz (its cell is too large to follow); q = (0, 0.5, 0.5), 2.04i THz (its cell is too large to follow); q = (0, 0, 0.5), 1.68i THz (its cell is too large to follow); q = (0.5, 0, 0.5), 0.92i THz (its cell is too large to follow).
On the mesh, 0.7% of the modes came out below 0.3i THz. Imaginary modes count as real in what follows.
The zero-point energy is 75.9 meV/atom. The vibrational free energy is 50.5 meV/atom at 300 K and -146.3 at 900 K, with entropies of 2.19 and 5.03 k per atom.

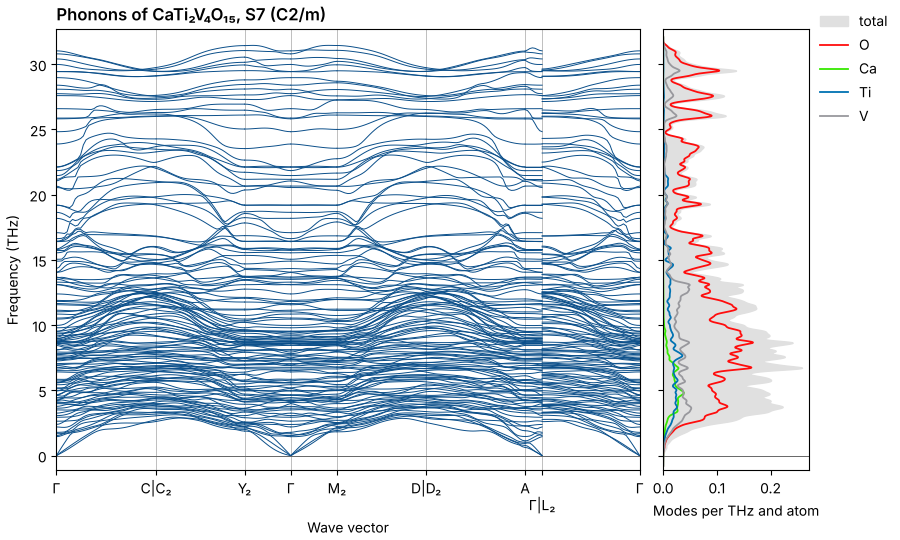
The phonon dispersion of S7, at +4.7 meV/atom, and its density of states by element, from finite displacements in a supercell of 1056 atoms in the learned potential, with no splitting of longitudinal and transverse optical modes at Γ. No branch is imaginary. The search's smaller supercell had given 2.19i THz at q = (0, 0.5, 0), which this one doesn't bear out. The top tenth of the frequency range, which ends near 31.5 THz, is 77% O and 22% V by kinetic energy, and the lowest 15% of the modes are 51% O and 25% V.
